# Inelastic neutron scattering: GdTlSnS4, polymorph S9

The nominal charges in GdTlSnS4 are Gd +3, Tl +1, Sn +4 and S -2.

The phonons here are calculated in the learned interatomic potential that was used for the structure search.

A neutron that creates a phonon loses that phonon's energy, so the scattering at each momentum transfer Q maps the spectrum. For one mode of angular frequency ω and eigenvector e, the strength is |Σ b·exp(−Q·U·Q/2)·(Q·e)/√m|²·(n + 1)·ħ/(2ω). Σ runs over the primitive cell's N atoms, b is the natural element's coherent scattering length in pymatgen's table, U the atom's mean square displacement, m its mass and n the mode's occupation. The dynamical matrix is taken at Q with the atoms' positions in its phases, so e already holds the phase factor through which the atoms interfere. S(Q, E) is the sum of the strengths in an energy bin, averaged over the directions of Q, and divided by N and by the bin's width. Modes under 0.1 THz are left out.

## Polymorph S9

The phonons are the learned potential's, from a supercell of 1596 atoms. In each of 40 shells of Q, 0.25 1/Å thick, 100 vectors were drawn at random. The table gives S(Q, E) in thousandths of fm² per meV and atom, averaged over ranges of Q in 1/Å. Empty rows are skipped. Below the optical modes the scattering comes from few of the vectors, and is the least sure. Warming fills the low modes, but its thermal factor also weakens every one-phonon line, so the warm spectrum can lie under the cold one at high energies.

| Energy (meV) | 20 K, Q 0 to 2 | 20 K, Q 2 to 4 | 20 K, Q 4 to 6 | 20 K, Q 6 to 8 | 20 K, Q 8 to 10 | 300 K, Q 2 to 10 |
| --- | --- | --- | --- | --- | --- | --- |
| 0.0 to 1.2 | 0.9 | 10.0 | 24.4 | 42.6 | 94.2 | 197.5 |
| 1.2 to 2.5 | 8.1 | 66.1 | 154.9 | 279.8 | 403.1 | 402.3 |
| 2.5 to 3.7 | 9.3 | 70.5 | 171.7 | 307.5 | 436.9 | 428.9 |
| 3.7 to 4.9 | 8.0 | 67.0 | 164.4 | 297.9 | 453.8 | 419.2 |
| 4.9 to 6.2 | 6.4 | 52.1 | 141.7 | 257.2 | 379.1 | 351.7 |
| 6.2 to 7.4 | 0.9 | 9.2 | 20.2 | 39.6 | 58.7 | 71.1 |
| 7.4 to 8.6 | 2.3 | 22.0 | 50.6 | 93.8 | 141.0 | 138.1 |
| 8.6 to 9.9 | 1.9 | 18.7 | 45.5 | 85.3 | 140.7 | 139.9 |
| 9.9 to 11.1 | 2.6 | 24.2 | 66.6 | 113.5 | 169.3 | 170.9 |
| 11.1 to 12.3 | 1.8 | 17.5 | 44.3 | 86.4 | 130.0 | 117.2 |
| 12.3 to 13.6 | 1.5 | 15.1 | 36.7 | 66.6 | 100.7 | 80.1 |
| 13.6 to 14.8 | 1.2 | 11.3 | 27.7 | 46.9 | 77.5 | 54.4 |
| 14.8 to 16.0 | 0.9 | 7.0 | 18.7 | 30.8 | 55.2 | 36.0 |
| 16.0 to 17.3 | 1.1 | 8.6 | 21.8 | 39.4 | 60.7 | 43.3 |
| 17.3 to 18.5 | 0.5 | 4.4 | 11.2 | 19.8 | 30.2 | 19.7 |
| 18.5 to 19.7 | 0.7 | 6.3 | 16.1 | 27.9 | 43.2 | 28.5 |
| 19.7 to 21.0 | 0.5 | 4.2 | 10.9 | 19.2 | 28.1 | 17.8 |
| 21.0 to 22.2 | 0.5 | 3.4 | 10.0 | 16.3 | 25.1 | 14.0 |
| 22.2 to 23.4 | 0.3 | 1.9 | 4.9 | 9.4 | 13.3 | 7.2 |
| 23.4 to 24.7 | 0.3 | 1.6 | 3.9 | 6.6 | 11.1 | 5.8 |
| 24.7 to 25.9 | 0.6 | 4.4 | 11.9 | 21.2 | 29.6 | 17.8 |
| 25.9 to 27.1 | 0.8 | 4.8 | 11.8 | 21.8 | 33.1 | 19.0 |
| 27.1 to 28.4 | 0.7 | 3.5 | 8.9 | 17.1 | 24.9 | 14.2 |
| 28.4 to 29.6 | 0.4 | 3.3 | 8.2 | 14.9 | 21.9 | 12.7 |
| 29.6 to 30.8 | 0.7 | 4.2 | 11.5 | 21.0 | 32.0 | 17.7 |
| 30.8 to 32.1 | 0.6 | 3.2 | 8.8 | 16.6 | 26.7 | 13.8 |
| 32.1 to 33.3 | 0.5 | 2.7 | 6.6 | 12.7 | 19.7 | 10.4 |
| 33.3 to 34.5 | 0.6 | 3.0 | 7.5 | 14.9 | 21.5 | 11.4 |
| 34.5 to 35.8 | 0.5 | 2.5 | 6.7 | 12.6 | 19.4 | 9.8 |
| 35.8 to 37.0 | 0.5 | 2.6 | 7.2 | 13.5 | 21.9 | 10.6 |
| 37.0 to 38.2 | 0.3 | 1.4 | 4.3 | 7.7 | 12.6 | 6.0 |
| 38.2 to 39.5 | 0.5 | 1.9 | 5.4 | 10.1 | 15.4 | 6.3 |
| 39.5 to 40.7 | 0.9 | 4.3 | 12.4 | 23.3 | 33.1 | 15.0 |
| 40.7 to 41.9 | 0.4 | 1.6 | 3.6 | 7.8 | 11.2 | 4.9 |
| 41.9 to 43.2 | 0.4 | 1.6 | 4.8 | 8.8 | 13.5 | 4.8 |
| 43.2 to 44.4 | 0.2 | 0.8 | 3.1 | 4.6 | 6.6 | 2.0 |
| 44.4 to 45.6 | 0.2 | 0.8 | 2.2 | 4.4 | 5.9 | 1.7 |
| 45.6 to 46.8 | 0.4 | 1.6 | 5.0 | 9.7 | 13.0 | 4.6 |
| 46.8 to 48.1 | 0.1 | 0.5 | 1.1 | 2.3 | 3.3 | 1.1 |

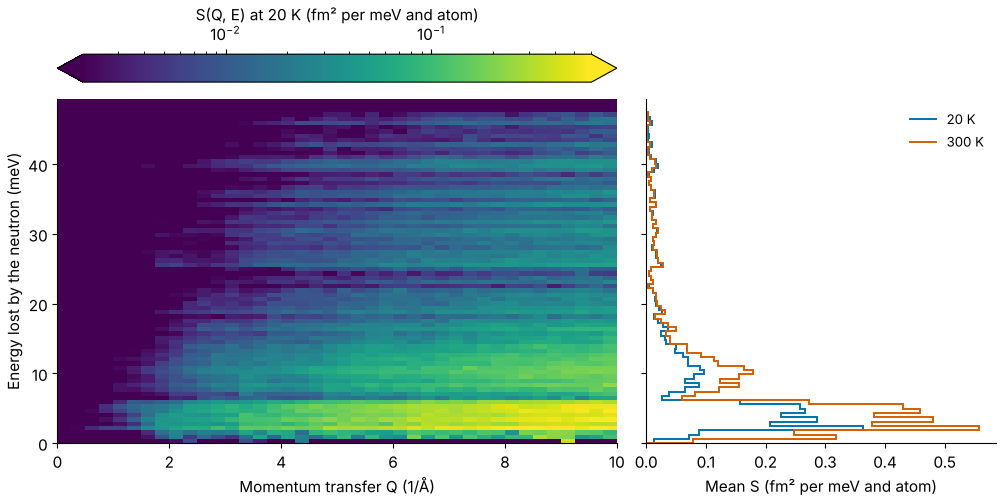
The coherent one-phonon scattering by a powder of S9 at 20 K (left, on a logarithmic scale), and its mean over Q from 2 to 10 1/Å at two temperatures (right). The speckle comes from sampling 100 vectors in each shell of Q.

These are the peaks of the mean spectrum at 20 K. A peak is a bin, 0.62 meV wide, that stands over three combined standard errors above the dip between it and any higher one. The search starts after the first bin that lies wholly above 0.1 THz, and at most the ten highest are listed.

| Energy (meV) | THz | S (fm² per meV and atom) | Standard error of S over ten batches of directions |
| --- | --- | --- | --- |
| 2.2 | 0.52 | 0.3628 | ±0.0102 |
| 3.4 | 0.82 | 0.2865 | ±0.0049 |
| 4.6 | 1.12 | 0.2652 | ±0.0046 |
| 8.3 | 2.01 | 0.0889 | ±0.0026 |
| 10.2 | 2.46 | 0.0963 | ±0.0022 |
| 16.3 | 3.95 | 0.0373 | ±0.0008 |
| 18.8 | 4.55 | 0.0257 | ±0.0004 |
| 25.6 | 6.19 | 0.0256 | ±0.0004 |
| 30.5 | 7.38 | 0.0187 | ±0.0005 |
| 39.8 | 9.61 | 0.0198 | ±0.0003 |

## Limits

As a test, six supercells were drawn from the harmonic phonons' own distribution of displacements, with zero-point motion. This is the rms force that the harmonic constants miss in them, as a share of the whole, at the first of 100, 300 and 600 K where it passes 40%. The test's supercell is smaller than the phonons', and has harmonic constants of its own. A large share need not shift an element's mean frequency much.

| T (K) | All atoms of S9 | S | Sn | Gd | Tl |
| --- | --- | --- | --- | --- | --- |
| 300 | 31% | 30% | 25% | 25% | 61% |
| 600 | 49% | 47% | 34% | 32% | 79% |

The bars cover the sampling alone. Incoherent scattering, absorption, scattering by several phonons and the modes' widths are left out, as is which Q and E an instrument can reach. In S9 49% of the rms force at 600 K isn't harmonic, so its values at that temperature and above are rough. For Tl in S9 61% of the rms force isn't harmonic at 300 K, so that element's motion is rough from there. No separate long-range electric term is added to the phonons, so the splitting of longitudinal from transverse optical modes is missing at Γ and rough near it. Neutrons are strongly absorbed by natural Gd, and that absorption is left out. The potential has no spins, and magnetic scattering is left out. The scattering length of Gd is complex and depends on energy, and one real number is used for it.
